# Phonon polaritons: Zr5Po4F12, polymorph S2

The nominal charges in Zr5Po4F12 are Zr +4, Po -2 and F -1.

The modes are from r²SCAN+rVV10, and the response to a field from r²SCAN, in our DFT code.

Light and a polar vibration of the same frequency mix into a phonon polariton. Its wave vector is k = 2πν√ε(ν), where ε(ν) is ε∞ plus each mode's S/(ν₀² − ν²). The strengths S follow from the Born charges and the modes, and are printed in the log of the infrared spectrum.

With ε∞ of 13.310, 4.579 and 5.371 along x, y and z, and without damping, these give the following. A dash marks a negative permittivity, at which no wave travels. Only the diagonal is used, which is approximate in a crystal of this low symmetry.

| cm⁻¹ | ε xx | ε yy | ε zz | k/2π along x, y, z's fields (cm⁻¹) |
| --- | --- | --- | --- | --- |
| 10.4 | 40.17 | 7.61 | 13.89 | 66 29 39 |
| 20.4 | 45.78 | 7.67 | 14.08 | 138 56 77 |
| 30.4 | 81.31 | 7.83 | 14.59 | 274 85 116 |
| 40.4 | -47.82 | 9.47 | 16.51 | – 124 164 |
| 50.4 | 23.31 | 7.34 | 14.58 | 243 137 192 |
| 60.4 | -14.20 | 7.51 | 12.99 | – 165 218 |
| 70.4 | 15.79 | 7.43 | 3.09 | 280 192 124 |
| 80.4 | 121.50 | 7.33 | 10.99 | 886 218 267 |
| 90.4 | 23.79 | 7.95 | 17.86 | 441 255 382 |
| 100.4 | 25.25 | 8.10 | 17.77 | 505 286 423 |
| 110.4 | 36.16 | 8.43 | 13.27 | 664 321 402 |
| 120.4 | 59.08 | 9.57 | 37.94 | 925 373 742 |
| 130.4 | -38.42 | 10.25 | 22.36 | – 418 617 |
| 140.4 | 2.50 | 14.13 | 3.95 | 222 528 279 |
| 150.4 | 12.85 | 8.40 | 7.16 | 539 436 402 |
| 160.4 | 14.67 | 6.03 | 2.99 | 614 394 277 |
| 170.4 | 20.12 | 6.78 | -8.75 | 764 444 – |
| 180.4 | 55.12 | -51.99 | -54.10 | 1339 – – |
| 190.4 | 117.55 | 12.27 | 24.98 | 2064 667 952 |
| 200.4 | -21.92 | 3.64 | 2.95 | – 382 344 |
| 210.4 | 68.74 | 10.28 | 34.58 | 1744 675 1237 |
| 220.4 | 5.64 | 14.76 | 6.40 | 523 847 557 |
| 230.4 | 16.75 | 9.51 | 3.17 | 943 710 411 |
| 240.4 | 11.59 | 14.20 | 9.06 | 819 906 724 |
| 250.4 | -43.65 | -2.86 | 5.65 | – – 595 |
| 260.4 | 6.80 | 12.41 | 10.14 | 679 917 829 |
| 270.4 | 18.91 | 5.13 | 6.10 | 1176 612 668 |
| 280.4 | 4.12 | -1.48 | 12.68 | 569 – 999 |
| 290.4 | 10.51 | 15.61 | 9.94 | 941 1147 916 |
| 300.4 | 7.50 | 6.32 | -29.08 | 823 755 – |
| 310.4 | 10.63 | 34.28 | 11.37 | 1012 1817 1047 |
| 320.4 | 10.75 | -11.76 | -3.75 | 1051 – – |
| 330.4 | 12.75 | 0.89 | -1.20 | 1180 311 – |
| 340.4 | 13.59 | 5.38 | 9.97 | 1255 789 1075 |
| 350.4 | 10.05 | 4.28 | 11.04 | 1111 725 1164 |
| 360.4 | 12.15 | -39.38 | -202.89 | 1256 – – |
| 370.4 | 15.07 | 3.72 | 7.49 | 1438 715 1014 |
| 380.4 | 6.27 | 2.98 | -8.37 | 952 656 – |
| 390.4 | 12.03 | 5.14 | 5.82 | 1354 885 942 |
| 400.4 | 13.77 | 6.80 | 8.30 | 1486 1044 1153 |
| 410.4 | 16.00 | -2.50 | 6.32 | 1641 – 1032 |
| 420.4 | 12.28 | 17.10 | 13.27 | 1473 1738 1531 |
| 430.4 | 14.11 | 4.26 | 11.80 | 1617 888 1479 |
| 440.4 | 18.36 | -1.13 | 14.09 | 1887 – 1653 |
| 450.4 | 53.59 | 47.99 | 48.28 | 3297 3120 3130 |
| 460.4 | 16.99 | -2.59 | 25.07 | 1898 – 2305 |
| 470.4 | 18.48 | 0.65 | 61.10 | 2022 380 3677 |
| 480.4 | 20.34 | 1.88 | -43.05 | 2166 659 – |
| 490.4 | 46.19 | 3.89 | -2.94 | 3333 967 – |
| 500.4 | -44.80 | 1.14 | 19.86 | – 535 2230 |
| 510.4 | 0.44 | 2.14 | 82.39 | 337 747 4633 |
| 520.4 | 0.53 | 1.90 | -21.65 | 378 718 – |
| 530.4 | 6.11 | 2.62 | -9.31 | 1311 858 – |
| 540.4 | 7.88 | 2.95 | -5.58 | 1517 928 – |
| 550.4 | 8.85 | 3.26 | -3.51 | 1637 994 – |
| 560.4 | 9.69 | 3.81 | -2.13 | 1744 1094 – |
| 570.4 | 9.51 | -6.46 | -1.45 | 1759 – – |
| 580.4 | 10.08 | 2.59 | -0.45 | 1843 934 – |
| 590.4 | 10.42 | 3.00 | 0.15 | 1906 1023 231 |
| 600.4 | 10.75 | 3.19 | 0.64 | 1968 1073 480 |
| 610.4 | 10.66 | 3.32 | 1.03 | 1993 1112 620 |
| 620.4 | 10.96 | 3.41 | 1.37 | 2053 1146 727 |
| 630.4 | 11.13 | 3.49 | 1.67 | 2103 1178 814 |
| 640.4 | 11.27 | 3.56 | 1.92 | 2150 1208 887 |
| 650.4 | 11.39 | 3.62 | 2.14 | 2195 1237 952 |
| 660.4 | 11.49 | 3.67 | 2.34 | 2239 1265 1010 |
| 670.4 | 11.59 | 3.71 | 2.52 | 2282 1292 1063 |
| 680.4 | 11.68 | 3.76 | 2.67 | 2325 1319 1113 |
| 690.4 | 11.75 | 3.79 | 2.82 | 2367 1345 1159 |
| 700.4 | 11.82 | 3.83 | 2.95 | 2408 1370 1202 |
| 710.4 | 11.89 | 3.86 | 3.06 | 2450 1396 1244 |
| 720.4 | 11.95 | 3.89 | 3.17 | 2490 1421 1283 |
| 730.4 | 12.01 | 3.92 | 3.27 | 2531 1446 1321 |
| 740.4 | 12.06 | 3.94 | 3.36 | 2571 1470 1358 |
| 750.4 | 12.11 | 3.97 | 3.45 | 2611 1495 1394 |

Where some of the whole tensor's principal values are negative and others positive the crystal is hyperbolic, and guides light on cones. These are the ranges over which the number of negative values stays the same, leaving out those narrower than 3 cm⁻¹:

| From (cm⁻¹) | To (cm⁻¹) | Signs |
| --- | --- | --- |
| 39 | 42 | one principal value negative |
| 128 | 134 | one principal value negative |
| 134 | 139 | two negative |
| 169 | 172 | one principal value negative |
| 246 | 249 | one principal value negative |
| 249 | 252 | two negative |
| 252 | 256 | one principal value negative |
| 299 | 304 | one principal value negative |
| 318 | 325 | one principal value negative |
| 325 | 331 | one principal value negative |
| 346 | 349 | one principal value negative |
| 360 | 367 | one principal value negative |
| 379 | 385 | one principal value negative |
| 424 | 428 | one principal value negative |
| 435 | 441 | one principal value negative |
| 453 | 463 | one principal value negative |
| 464 | 467 | one principal value negative |
| 475 | 493 | one principal value negative |
| 499 | 504 | one principal value negative |
| 511 | 520 | one principal value negative |
| 520 | 524 | one principal value negative |
| 525 | 565 | one principal value negative |
| 566 | 570 | one principal value negative |
| 572 | 588 | one principal value negative |

A flat face binds a surface polariton near where ε rises through −1, and a small sphere resonates where it rises through −2. Taking each axis as if it were isotropic, and leaving out crossings that lie within 1 cm⁻¹ of a mode with strength along that axis:

| Axis | ε = −1 (cm⁻¹) | ε = −2 (cm⁻¹) |
| --- | --- | --- |
| x | 44, 61, 138, 216, 238, 255, 274, 297, 494, 509 | 44, 61, 138, 216, 238, 255, 274, 494, 508 |
| y | 251, 266, 281, 293, 327, 347, 361, 428, 440, 571 | 251, 266, 280, 293, 324, 326, 347, 428, 440, 461, 497, 571 |
| z | 128, 139, 148, 172, 194, 213, 229, 247, 269, 288, 304, 321, 346, 363, 382, 491, 509, 573 | 127, 139, 148, 171, 194, 213, 229, 247, 268, 288, 303, 321, 346, 363, 381, 491, 509, 562 |

With a break of under 0.5 cm⁻¹ taken as none, the widest band in which ε is under −1 is 125.9–138.3 cm⁻¹ along x, 452.8–463.8 cm⁻¹ along y and 511.0–569.0 cm⁻¹ along z. Such a band can end within 1 cm⁻¹ of a mode, and so at a crossing that the table leaves out.

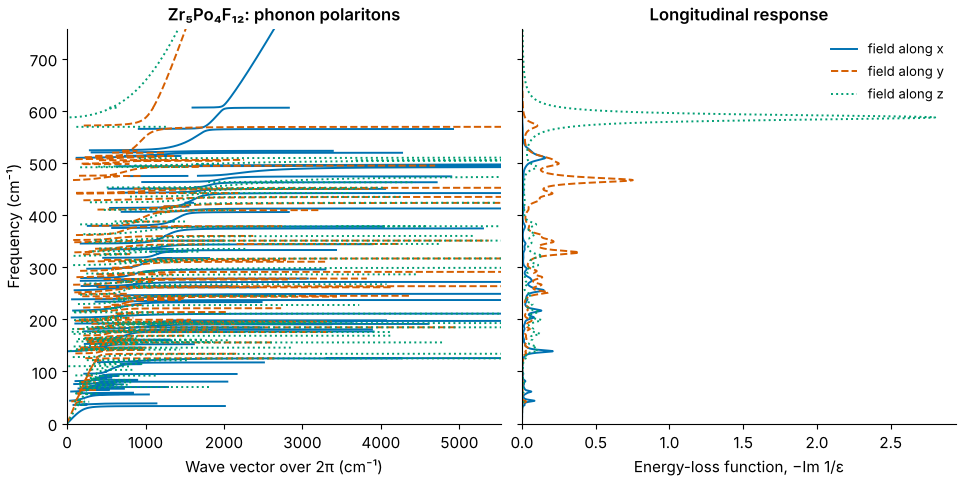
Left: the dispersion of light in polymorph S2 of Zr5Po4F12, without damping, for a field along each Cartesian axis. No wave travels where a curve is missing. Right: the energy-loss function with the assumed widths, which peaks at the longitudinal frequencies.

The widest ranges over which it is hyperbolic without a break, on a grid with steps of 0.13 cm⁻¹, are 511–588, 475–494 and 125–140 cm⁻¹.
